# Growing a film: the amorphous limit and substrates: Dy3Au4F13, polymorph S1

The nominal charges in Dy3Au4F13 are Dy +3, Au +1 and F -1.

Five copies of S1, of 120 atoms each, were melted in the learned potential at 2500 K, which is superheated and no melting point, and held there for 8 ps. Each liquid was relaxed as it stood, and also cooled from 1875 to 500 K at 43 K/ps and then relaxed.

To melt it, the crystal was expanded and heated in steps. The slowest element's mean square displacement in each step, as the median of the five, and then in each held liquid over its second half:
```
1200 K  0.28 Å²
1600 K  1.95 Å²
2000 K  2.48 Å²
2500 K  5.60 Å²
in the liquids: 12.7 9.6 10.6 12.4 10.1 Å²
```

Energies in meV/atom at 0 K. Strongest Bragg peak (S1 has 0.50; above 0.5 not counted as a glass). Share of the nominal anions bonded to another one.
```
melt  quench   E - E(S1)  V/V(S1)  Bragg peak  paired anions
   1  at once      +96.6     1.09        0.12           0.00
   2  at once     +116.4     1.15        0.13           0.00
   3  at once     +100.7     1.10        0.14           0.00
   4  at once     +129.8     1.16        0.12           0.00
   5  at once     +107.8     1.16        0.17           0.00
   1  cooled       +77.7     1.07        0.12           0.00
   2  cooled       +66.4     1.08        0.11           0.00
   3  cooled       +81.5     1.10        0.15           0.00
   4  cooled       +78.0     1.13        0.11           0.00
   5  cooled       +84.0     1.12        0.18           0.00
at once: 5 glasses, lowest +96.6, mean +110.3, standard deviation 13.3
cooled: 5 glasses, lowest +66.4, mean +77.5, standard deviation 6.7
```

The samples are small and were cooled in picoseconds, so a real amorphous film would lie lower, and the limit is an upper bound. The standard deviation is between melts, and leaves out the error of the potential. Only lattices were compared, with nothing calculated of the interface or of reactions at it. Matches in large cells often arise by chance. The potential's own check rates its energies of these glasses as unusually uncertain.

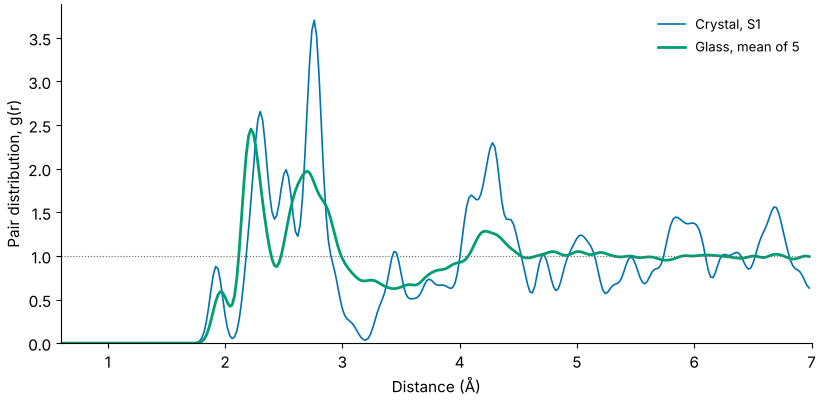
The pair distribution of all atoms in S1 and in the cooled glasses, broadened by 0.05 Å.

Each close polymorph's matches follow. Planes are indexed in the conventional cell on the first line, and a positive strain stretches the film.

```
S1: Ama2, a b c 6.674 37.307 4.304, angles 90.0 90.0 90.0, from DFT
substrate  face        film plane  cells, film:substrate  area (Å²)  film's strains (%)
BaF2       (0 0 1)     (0 1 0)                       2:3       57.0  +1.30 -2.01
KCl        (0 0 1)     (0 1 0)                       2:3       58.2  +2.36 -0.98
TiO2       (1 1 0)     (0 1 0)                       2:3       57.4  +2.85 -2.89
Cu         (1 1 1)     (1 0 0)                      1:15       82.4  +1.32 +1.23
MgO        (0 0 1)     (1 0 0)                       1:9       78.9  +1.00 -2.73
substrates that match: 5 of 29
```

```
S2: P2_1/m, a b c 4.282 6.687 18.769, angles 90.0 94.7 90.0, from DFT
substrate  face        film plane  cells, film:substrate  area (Å²)  film's strains (%)
BaF2       (0 0 1)     (0 0 1)                       2:3       57.0  +1.82 -2.20
KCl        (0 0 1)     (0 0 1)                       2:3       58.2  +2.89 -1.18
MgO        (0 0 1)     (0 1 0)                       1:9       78.9  +1.42 -2.91
substrates that match: 3 of 29
```

```
S3: Pm, a b c 4.273 6.695 18.788, angles 90.0 94.2 90.0, from DFT
substrate  face        film plane  cells, film:substrate  area (Å²)  film's strains (%)
BaF2       (0 0 1)     (0 0 1)                       2:3       57.0  +2.03 -2.31
MgO        (0 0 1)     (0 1 2)                      1:11       96.4  +0.92 -2.94
substrates that match: 2 of 29
```

```
S6: Pm, a b c 4.323 6.737 18.665, angles 90.0 93.6 90.0, from the potential
substrate  face        film plane  cells, film:substrate  area (Å²)  film's strains (%)
KCl        (0 0 1)     (0 0 1)                       2:3       58.1  +1.81 -2.00
substrates that match: 1 of 29
```

Those substrates' conventional cells, in Å, as relaxed in r²SCAN+rVV10:
```
BaF2     Fm-3m     6.166 6.166 6.166
KCl      Fm-3m     6.230 6.230 6.230
TiO2     P4_2/mnm  4.583 4.583 2.951
Cu       Fm-3m     3.561 3.561 3.561
MgO      Fm-3m     4.187 4.187 4.187
```

Those substrates' conventional cells, in Å, as relaxed in the learned potential:
```
KCl      Fm-3m     6.224 6.224 6.224
```
